# Thermal expansion and heat capacity: EuAs3W3O18, polymorph S1

The nominal charges in EuAs3W3O18 are Eu +3, As +5, W +6 and O -2.

The phonons here are calculated in the learned interatomic potential that was used for the structure search.

A harmonic crystal doesn't expand. A real one does because its frequencies change with strain, so that straining it can lower the phonons' free energy at the cost of some elastic energy. Two routes are taken. The first expands to first order about the static structure, which gives every direction. The second finds the least of the free energy over several volumes, which also gives the bulk modulus against temperature, but it keeps the static shape of the cell at each volume. Neither includes the change of frequency that the phonons' own amplitudes bring.

## Polymorph S1

The structure (Cc, 50 atoms) was taken from DFT and relaxed again in the learned potential, since phonons need a structure at rest in the forces that are used. Its volume went from 13.154 to 13.145 Å³ per atom, a change of −0.1%, and the furthest that an atom moved within the cell was 0.057 Å. The conventional cell is then a = 13.404, b = 6.429 and c = 15.282 Å, with α = 90.0°, β = 93.5° and γ = 90.0°.

The force constants come from moving each of the 50 atoms of the primitive cell by ±0.02 Å along three axes, in a supercell of 3350 atoms whose shortest repeat is 38.2 Å. On a mesh of 10×8×4 wave vectors, which avoids Γ, the frequencies reach 31.87 THz and average 12.66 THz. The lowest is 0.34 THz, so none is imaginary.

The mesh's modes are spread as follows, per atom of the crystal. Each mode is divided among the elements by their shares of its kinetic energy.

| Frequency (THz) | All | O | As | Eu | W |
| --- | --- | --- | --- | --- | --- |
| 0.00 to 1.06 | 0.0077 | 0.0018 | 0.0014 | 0.0010 | 0.0035 |
| 1.06 to 2.13 | 0.0910 | 0.0222 | 0.0156 | 0.0163 | 0.0369 |
| 2.13 to 3.19 | 0.2146 | 0.0600 | 0.0360 | 0.0313 | 0.0874 |
| 3.19 to 4.25 | 0.2196 | 0.0803 | 0.0330 | 0.0373 | 0.0690 |
| 4.25 to 5.31 | 0.2095 | 0.1078 | 0.0314 | 0.0216 | 0.0487 |
| 5.31 to 6.38 | 0.1460 | 0.1019 | 0.0210 | 0.0037 | 0.0194 |
| 6.38 to 7.44 | 0.1615 | 0.1193 | 0.0253 | 0.0016 | 0.0152 |
| 7.44 to 8.50 | 0.1963 | 0.1656 | 0.0158 | 0.0015 | 0.0134 |
| 8.50 to 9.56 | 0.1576 | 0.1258 | 0.0213 | 0.0018 | 0.0088 |
| 9.56 to 10.63 | 0.1738 | 0.1418 | 0.0232 | 0.0017 | 0.0071 |
| 10.63 to 11.69 | 0.2171 | 0.1778 | 0.0243 | 0.0011 | 0.0139 |
| 11.69 to 12.75 | 0.1610 | 0.1300 | 0.0221 | 0.0005 | 0.0083 |
| 12.75 to 13.81 | 0.0842 | 0.0695 | 0.0117 | 0.0001 | 0.0029 |
| 13.81 to 14.88 | 0.0400 | 0.0354 | 0.0039 | 0.0000 | 0.0007 |
| 14.88 to 15.94 | 0.1200 | 0.1045 | 0.0115 | 0.0001 | 0.0039 |
| 15.94 to 17.00 | 0.0400 | 0.0334 | 0.0053 | 0.0001 | 0.0012 |
| 17.00 to 18.06 | 0.0400 | 0.0333 | 0.0057 | 0.0001 | 0.0010 |
| 22.31 to 23.38 | 0.0480 | 0.0411 | 0.0068 | 0.0000 | 0.0001 |
| 23.38 to 24.44 | 0.0584 | 0.0517 | 0.0063 | 0.0000 | 0.0004 |
| 24.44 to 25.50 | 0.1366 | 0.1213 | 0.0122 | 0.0000 | 0.0031 |
| 25.50 to 26.56 | 0.0766 | 0.0678 | 0.0059 | 0.0000 | 0.0029 |
| 26.56 to 27.63 | 0.1204 | 0.1060 | 0.0079 | 0.0000 | 0.0064 |
| 27.63 to 28.69 | 0.0661 | 0.0621 | 0.0021 | 0.0000 | 0.0019 |
| 28.69 to 29.75 | 0.0773 | 0.0729 | 0.0028 | 0.0000 | 0.0015 |
| 29.75 to 30.81 | 0.0956 | 0.0884 | 0.0050 | 0.0000 | 0.0021 |
| 30.81 to 31.88 | 0.0410 | 0.0382 | 0.0024 | 0.0000 | 0.0005 |

### Heat capacity and entropy

With x = hν/kT, a mode adds k·x²eˣ/(eˣ − 1)² to the heat capacity, k[x/(eˣ − 1) − ln(1 − e⁻ˣ)] to the entropy, and hν/2 + kT ln(1 − e⁻ˣ) to the free energy. These are averaged over the mesh, and given per atom. The mean square frequency is 240.60 THz², which corresponds to a Debye temperature of (h/k)·√(5⟨ν²⟩/3) = 961 K.

| T (K) | Free energy (meV) | Energy (meV) | Entropy (k) | Cv (k) | Cv (J/(g K)) |
| --- | --- | --- | --- | --- | --- |
| 0 | 78.54 | 78.54 | 0.0000 | 0.0000 | 0.0000 |
| 30 | 78.50 | 78.64 | 0.0530 | 0.1440 | 0.0246 |
| 40 | 78.43 | 78.81 | 0.1097 | 0.2574 | 0.0440 |
| 50 | 78.31 | 79.09 | 0.1798 | 0.3761 | 0.0643 |
| 75 | 77.71 | 80.21 | 0.3880 | 0.6680 | 0.1142 |
| 100 | 76.62 | 81.95 | 0.6178 | 0.9374 | 0.1602 |
| 125 | 75.04 | 84.23 | 0.8530 | 1.1733 | 0.2005 |
| 150 | 72.95 | 86.98 | 1.0852 | 1.3744 | 0.2349 |
| 200 | 67.31 | 93.62 | 1.5265 | 1.6936 | 0.2894 |
| 250 | 59.85 | 101.46 | 1.9317 | 1.9363 | 0.3309 |
| 300 | 50.72 | 110.23 | 2.3022 | 2.1263 | 0.3634 |
| 350 | 40.06 | 119.73 | 2.6417 | 2.2765 | 0.3891 |
| 400 | 27.99 | 129.80 | 2.9537 | 2.3955 | 0.4094 |
| 450 | 14.64 | 140.34 | 3.2415 | 2.4903 | 0.4256 |
| 500 | 0.09 | 151.24 | 3.5080 | 2.5662 | 0.4386 |
| 600 | −32.25 | 173.86 | 3.9864 | 2.6773 | 0.4576 |
| 700 | −68.44 | 197.28 | 4.4051 | 2.7523 | 0.4704 |
| 800 | −108.03 | 221.23 | 4.7762 | 2.8047 | 0.4793 |
| 900 | −150.65 | 245.57 | 5.1089 | 2.8425 | 0.4858 |
| 1000 | −195.99 | 270.19 | 5.4099 | 2.8704 | 0.4906 |

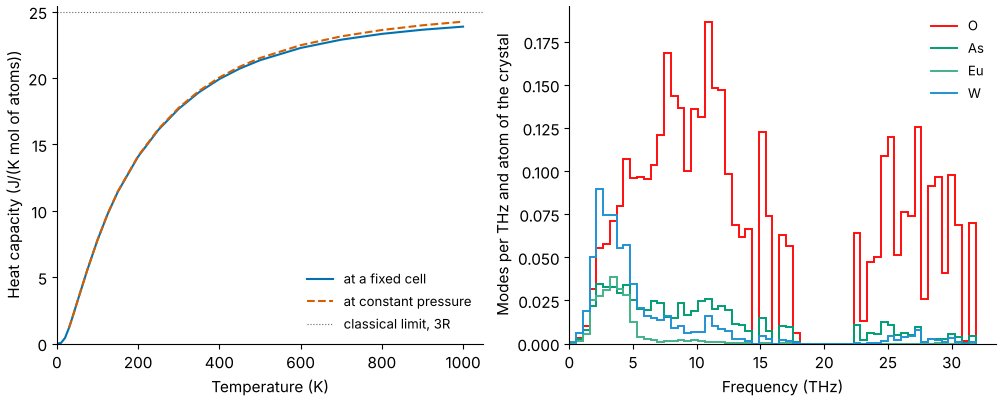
The lattice's heat capacity in S1 (left), and the density of the phonons from which it comes, divided among the elements by their shares of each mode's kinetic energy (right).

### Stiffness

The cell was strained by ±0.6% in each of the six Voigt directions, with shears as engineering strains, and its atoms were relaxed each time. x, y and z are the Cartesian axes in which the conventional cell's unit vectors are a = (−1.000, 0.000, 0.000), b = (0.000, 1.000, 0.000), c = (0.061, 0.000, −0.998). Stresses are in GPa, and positive in tension.

| Strain | xx | yy | zz | yz | xz | xy | Energy (meV/atom) | Largest shift (Å) |
| --- | --- | --- | --- | --- | --- | --- | --- | --- |
| +xx | 0.857 | 0.215 | 0.271 | 0.000 | 0.123 | 0.000 | 0.215 | 0.018 |
| −xx | −0.897 | −0.221 | −0.278 | 0.000 | −0.122 | 0.000 | 0.220 | 0.018 |
| +yy | 0.221 | 1.342 | 0.220 | 0.000 | 0.033 | 0.000 | 0.331 | 0.031 |
| −yy | −0.215 | −1.324 | −0.221 | 0.000 | −0.036 | 0.000 | 0.327 | 0.032 |
| +zz | 0.270 | 0.214 | 0.845 | 0.000 | 0.055 | 0.000 | 0.210 | 0.018 |
| −zz | −0.279 | −0.227 | −0.887 | 0.000 | −0.054 | 0.000 | 0.218 | 0.018 |
| +yz | −0.002 | −0.001 | −0.004 | 0.209 | 0.000 | 0.029 | 0.053 | 0.011 |
| −yz | −0.002 | −0.001 | −0.004 | −0.209 | 0.000 | −0.029 | 0.053 | 0.011 |
| +xz | 0.120 | 0.032 | 0.051 | 0.000 | 0.236 | 0.000 | 0.058 | 0.010 |
| −xz | −0.125 | −0.036 | −0.058 | 0.000 | −0.237 | 0.000 | 0.060 | 0.010 |
| +xy | −0.003 | −0.003 | 0.000 | 0.029 | 0.001 | 0.289 | 0.073 | 0.011 |
| −xy | −0.003 | −0.003 | 0.000 | −0.029 | 0.001 | −0.289 | 0.073 | 0.011 |

Each column of the stiffness is the difference between two such stresses over 0.012. So C₁₁ = (0.857 − (−0.897))/0.012 = 146.2 GPa. Making the matrix symmetric and giving it the relaxed structure's symmetry changes no entry by more than 0.1 GPa.

| C (GPa) | xx | yy | zz | yz | xz | xy |
| --- | --- | --- | --- | --- | --- | --- |
| xx | 146.2 | 36.4 | 45.7 | 0.0 | 20.4 | 0.0 |
| yy | 36.4 | 222.2 | 36.8 | 0.0 | 5.8 | 0.0 |
| zz | 45.7 | 36.8 | 144.3 | 0.0 | 9.1 | 0.0 |
| yz | 0.0 | 0.0 | 0.0 | 34.8 | 0.0 | 4.9 |
| xz | 20.4 | 5.8 | 9.1 | 0.0 | 39.5 | 0.0 |
| xy | 0.0 | 0.0 | 0.0 | 4.9 | 0.0 | 48.1 |

Its least eigenvalue is 33.2 GPa, so it resists every strain. Its inverse is the compliance S, and one over the sum of S's upper left nine entries is the static bulk modulus under even pressure, 77.2 GPa.

### Grüneisen parameters

The force constants were calculated again in each of the twelve strained cells. A mode with eigenvector e and angular frequency ω then has γᵢ = −⟨e|∂D/∂εᵢ|e⟩/(2ω²) = −∂ln ω/∂εᵢ, where D is the dynamical matrix, and its volume parameter is the mean of γ along x, y and z. The optical modes at Γ are these. Each tensor is given the relaxed structure's symmetry, since a supercell can have less. Modes within 0.005 THz share their mean. No separate long-range electric term is added to the phonons, so the splitting of longitudinal from transverse optical modes is missing at Γ and rough near it.

| Mode | THz | Mostly | γ xx | γ yy | γ zz | γ volume |
| --- | --- | --- | --- | --- | --- | --- |
| 4 | 1.17 | W 54% | 1.12 | 1.30 | 1.98 | 1.47 |
| 5 | 1.34 | W 48% | 3.15 | 2.04 | 3.84 | 3.01 |
| 6 | 1.86 | W 37% | 2.91 | 2.37 | 1.34 | 2.21 |
| 7 | 1.95 | O 31% | 1.04 | 0.51 | 2.08 | 1.21 |
| 8 | 2.09 | O 43% | 1.74 | 0.95 | 0.54 | 1.08 |
| 9 | 2.30 | W 52% | 0.82 | 1.35 | 2.96 | 1.71 |
| 10 | 2.34 | W 56% | 0.80 | 3.09 | 0.40 | 1.43 |
| 11 | 2.38 | W 60% | 0.20 | 0.83 | 0.43 | 0.49 |
| 12 | 2.46 | O 30% | 0.35 | −0.02 | 0.17 | 0.17 |
| 13 | 2.53 | W 46% | 1.71 | 3.11 | 1.27 | 2.03 |
| 14 | 2.54 | O 48% | 1.77 | 3.24 | 1.94 | 2.32 |
| 15 | 2.63 | W 36% | 1.40 | 2.08 | 1.30 | 1.59 |
| 16 | 2.82 | W 48% | 3.07 | 1.98 | 1.47 | 2.17 |
| 17 | 3.00 | Eu 40% | 1.09 | 0.89 | 1.27 | 1.08 |
| 18 | 3.01 | W 35% | 3.59 | −0.05 | 1.56 | 1.70 |
| 19 | 3.29 | W 43% | 2.16 | 0.15 | 1.55 | 1.28 |
| 20 | 3.51 | Eu 38% | 3.84 | 1.21 | 1.44 | 2.16 |
| 21 | 3.61 | W 40% | 1.85 | 0.94 | 0.58 | 1.12 |
| 22 | 3.65 | O 34% | 1.79 | 0.96 | 0.46 | 1.07 |
| 23 | 3.86 | W 35% | 1.96 | 0.42 | 1.15 | 1.18 |
| 24 | 3.93 | O 33% | 1.41 | 0.68 | 2.00 | 1.37 |
| 25 | 3.94 | Eu 39% | 1.93 | 1.12 | 3.60 | 2.22 |
| 26 | 4.15 | O 33% | 2.59 | 1.54 | 1.26 | 1.80 |
| 27 | 4.21 | O 56% | 0.99 | −1.19 | −0.84 | −0.35 |
| 28 | 4.29 | O 46% | 1.75 | 0.45 | 0.98 | 1.06 |
| 29 | 4.51 | Eu 47% | 1.75 | 1.36 | 0.64 | 1.25 |
| 30 | 4.55 | W 38% | 2.07 | 0.20 | 0.94 | 1.07 |
| 31 | 4.70 | O 54% | 0.72 | 0.49 | −0.27 | 0.31 |
| 32 | 4.70 | O 48% | 1.09 | 0.15 | −0.21 | 0.34 |
| 33 | 4.85 | O 67% | 0.83 | −0.14 | 0.32 | 0.34 |
| 34 | 4.93 | O 77% | 0.55 | −0.42 | 0.28 | 0.14 |
| 35 | 4.94 | O 53% | 1.31 | 0.06 | 0.46 | 0.61 |
| 36 | 5.03 | O 40% | 1.40 | 0.87 | 1.08 | 1.12 |
| 37 | 5.34 | O 68% | 1.14 | 0.12 | 0.07 | 0.44 |
| 38 | 5.35 | O 71% | 1.06 | 0.02 | 0.06 | 0.38 |
| 39 | 5.41 | O 76% | 0.56 | 0.96 | −0.27 | 0.42 |
| 40 | 5.63 | O 77% | 0.73 | 0.47 | 0.30 | 0.50 |
| 41 | 5.76 | O 62% | 0.53 | 0.33 | 0.24 | 0.37 |
| 42 | 5.85 | O 60% | 0.45 | 0.66 | 0.49 | 0.53 |
| 43 | 6.26 | O 83% | 1.41 | 0.83 | 0.21 | 0.82 |
| 44 | 6.28 | O 80% | 1.35 | 0.59 | −0.20 | 0.58 |
| 45 | 6.39 | O 73% | 0.80 | 0.88 | 0.09 | 0.59 |
| 46 | 6.60 | O 70% | 0.72 | 0.42 | 0.39 | 0.51 |
| 47 | 6.75 | O 72% | −0.06 | −0.26 | 0.19 | −0.04 |
| 48 | 6.87 | O 88% | 0.26 | −0.20 | −0.06 | 0.00 |
| 49 | 6.90 | O 74% | 0.60 | 0.21 | 0.59 | 0.47 |
| 50 | 6.95 | O 78% | 0.41 | −0.18 | 0.23 | 0.15 |
| 51 | 7.07 | O 66% | 0.52 | 0.43 | 0.62 | 0.52 |
| 52 | 7.16 | O 79% | −0.09 | 0.63 | 0.18 | 0.24 |
| 53 | 7.19 | O 71% | 1.01 | 0.31 | 0.03 | 0.45 |
| 54 | 7.21 | O 74% | 0.65 | 0.37 | −0.09 | 0.31 |
| 55 | 7.42 | O 79% | −0.06 | 0.80 | −0.24 | 0.17 |
| 56 | 7.43 | O 63% | 0.40 | 1.12 | 0.45 | 0.66 |
| 57 | 7.74 | O 87% | 0.06 | 0.60 | −0.15 | 0.17 |
| 58 | 7.78 | O 84% | 0.09 | 0.79 | −0.42 | 0.15 |
| 59 | 7.80 | O 89% | 0.07 | 0.66 | −0.19 | 0.18 |
| 60 | 7.92 | O 87% | 0.09 | 0.52 | 0.12 | 0.24 |
| 61 | 8.07 | O 88% | 0.01 | 0.33 | 0.34 | 0.23 |
| 62 | 8.23 | O 91% | 0.32 | 0.65 | 0.50 | 0.49 |
| 63 | 8.33 | O 95% | 0.57 | 0.80 | 0.43 | 0.60 |
| 64 | 8.46 | O 91% | 0.30 | 0.49 | 0.06 | 0.29 |
| 65 | 8.65 | O 81% | 0.73 | 0.93 | 0.41 | 0.69 |
| 66 | 8.69 | O 89% | 0.33 | 0.39 | −0.15 | 0.19 |
| 67 | 8.78 | O 85% | 0.66 | 0.99 | 0.51 | 0.72 |
| 68 | 8.83 | O 89% | 0.33 | 0.36 | −0.13 | 0.19 |
| 69 | 9.08 | O 87% | 0.51 | 0.58 | 0.37 | 0.48 |
| 70 | 9.15 | O 88% | 0.58 | 0.70 | 0.37 | 0.55 |
| 71 | 9.44 | O 81% | 0.60 | 0.79 | 0.70 | 0.70 |
| 72 | 9.68 | O 72% | 0.64 | 0.75 | 1.11 | 0.83 |
| 73 | 9.77 | O 84% | 0.47 | 0.46 | 1.09 | 0.67 |
| 74 | 10.02 | O 92% | 0.44 | 0.80 | 1.06 | 0.77 |
| 75 | 10.14 | O 82% | 0.36 | 0.59 | 0.11 | 0.35 |
| 76 | 10.33 | O 80% | 0.19 | 0.30 | 0.30 | 0.26 |
| 77 | 10.43 | O 77% | 0.14 | 0.07 | 0.11 | 0.11 |
| 78 | 10.51 | O 76% | 0.01 | 0.09 | −0.08 | 0.00 |
| 79 | 10.67 | O 83% | 0.04 | 0.34 | 0.21 | 0.19 |
| 80 | 10.67 | O 81% | 0.04 | 0.34 | 0.21 | 0.19 |
| 81 | 10.77 | O 86% | −0.05 | 0.43 | 0.30 | 0.23 |
| 82 | 10.85 | O 86% | −0.11 | 0.13 | 0.17 | 0.06 |
| 83 | 10.90 | O 87% | 0.36 | 0.02 | −0.04 | 0.11 |
| 84 | 11.13 | O 78% | 0.50 | 0.21 | 0.03 | 0.25 |
| 85 | 11.20 | O 84% | 0.32 | −0.08 | 0.06 | 0.10 |
| 86 | 11.32 | O 78% | 0.30 | 0.06 | 0.22 | 0.19 |
| 87 | 11.60 | O 77% | 0.52 | 0.85 | 0.32 | 0.56 |
| 88 | 11.64 | O 85% | 0.34 | 0.58 | 0.26 | 0.39 |
| 89 | 11.72 | O 84% | 0.16 | 0.40 | 0.09 | 0.22 |
| 90 | 11.80 | O 89% | 0.02 | 0.55 | 0.01 | 0.19 |
| 91 | 11.89 | O 84% | 0.66 | 0.59 | 0.67 | 0.64 |
| 92 | 11.93 | O 80% | 0.35 | 0.48 | 0.56 | 0.46 |
| 93 | 12.04 | O 80% | 0.34 | 0.06 | 0.11 | 0.17 |
| 94 | 12.12 | O 85% | 0.43 | 0.09 | 0.34 | 0.29 |
| 95 | 12.34 | O 69% | 0.43 | 0.91 | 0.17 | 0.50 |
| 96 | 12.38 | O 68% | 0.59 | 0.56 | 0.47 | 0.54 |
| 97 | 12.42 | O 66% | 0.25 | 0.84 | 0.19 | 0.43 |
| 98 | 12.80 | O 73% | 0.79 | 1.00 | 0.63 | 0.81 |
| 99 | 13.04 | O 76% | 0.50 | 0.89 | 0.43 | 0.61 |
| 100 | 13.06 | O 77% | 0.48 | 0.94 | 0.41 | 0.61 |
| 101 | 13.35 | O 84% | 0.74 | 1.01 | 0.93 | 0.89 |
| 102 | 13.49 | O 88% | 0.87 | 1.04 | 0.97 | 0.96 |
| 103 | 13.94 | O 87% | 1.42 | 0.92 | 0.92 | 1.08 |
| 104 | 13.98 | O 88% | 1.42 | 0.76 | 0.95 | 1.04 |
| 105 | 14.91 | O 86% | 0.41 | 2.29 | 0.19 | 0.96 |
| 106 | 14.98 | O 88% | 0.40 | 2.26 | 0.22 | 0.96 |
| 107 | 15.23 | O 83% | 0.36 | 2.07 | 0.28 | 0.91 |
| 108 | 15.24 | O 81% | 0.34 | 2.08 | 0.25 | 0.89 |
| 109 | 15.43 | O 93% | 0.96 | 1.13 | 0.70 | 0.93 |
| 110 | 15.47 | O 93% | 0.91 | 1.24 | 0.78 | 0.97 |
| 111 | 16.50 | O 84% | 0.91 | 0.84 | 0.56 | 0.77 |
| 112 | 16.51 | O 85% | 0.91 | 0.84 | 0.56 | 0.77 |
| 113 | 17.07 | O 83% | 0.69 | 1.30 | 0.40 | 0.80 |
| 114 | 17.10 | O 83% | 0.70 | 1.26 | 0.46 | 0.80 |
| 115 | 22.75 | O 85% | −0.22 | 0.71 | 0.14 | 0.21 |
| 116 | 22.81 | O 85% | −0.18 | 0.73 | 0.15 | 0.23 |
| 117 | 23.28 | O 88% | 0.55 | 1.19 | 0.36 | 0.70 |
| 118 | 23.29 | O 88% | 0.55 | 1.19 | 0.36 | 0.70 |
| 119 | 23.76 | O 88% | −0.11 | 0.72 | 0.27 | 0.29 |
| 120 | 23.77 | O 88% | −0.12 | 0.73 | 0.27 | 0.29 |
| 121 | 24.64 | O 90% | 0.36 | 0.42 | 0.10 | 0.29 |
| 122 | 24.65 | O 89% | 0.36 | 0.42 | 0.10 | 0.29 |
| 123 | 24.78 | O 89% | 0.19 | 0.81 | 0.51 | 0.50 |
| 124 | 24.98 | O 89% | 0.39 | 0.60 | 0.53 | 0.51 |
| 125 | 25.07 | O 89% | 0.51 | 0.60 | 0.43 | 0.52 |
| 126 | 25.09 | O 89% | 0.19 | 0.57 | 0.53 | 0.43 |
| 127 | 25.30 | O 85% | 0.43 | 0.66 | 0.35 | 0.48 |
| 128 | 25.33 | O 85% | 0.44 | 0.62 | 0.35 | 0.47 |
| 129 | 26.10 | O 90% | 0.42 | 0.50 | 0.46 | 0.46 |
| 130 | 26.14 | O 90% | 0.42 | 0.55 | 0.48 | 0.48 |
| 131 | 26.54 | O 89% | 0.25 | 0.50 | 0.46 | 0.40 |
| 132 | 26.75 | O 90% | 0.29 | 0.32 | 0.47 | 0.36 |
| 133 | 26.97 | O 90% | 0.36 | 0.30 | 0.42 | 0.36 |
| 134 | 27.27 | O 86% | 0.26 | 0.43 | 0.48 | 0.39 |
| 135 | 27.40 | O 89% | 0.39 | 0.35 | 0.54 | 0.43 |
| 136 | 27.55 | O 88% | 0.33 | 0.24 | 0.35 | 0.31 |
| 137 | 27.57 | O 87% | 0.27 | 0.30 | 0.46 | 0.35 |
| 138 | 28.26 | O 95% | 0.26 | 0.55 | 0.40 | 0.41 |
| 139 | 28.40 | O 94% | 0.25 | 0.61 | 0.39 | 0.41 |
| 140 | 28.59 | O 97% | 0.16 | 0.22 | 0.41 | 0.26 |
| 141 | 28.66 | O 95% | 0.32 | 0.37 | 0.51 | 0.40 |
| 142 | 29.15 | O 95% | 0.32 | 0.51 | 0.29 | 0.37 |
| 143 | 29.36 | O 97% | 0.32 | 0.44 | 0.43 | 0.40 |
| 144 | 29.53 | O 92% | 0.41 | 0.36 | 0.50 | 0.42 |
| 145 | 29.73 | O 92% | 0.40 | 0.43 | 0.54 | 0.46 |
| 146 | 30.24 | O 88% | 0.39 | 0.36 | 0.56 | 0.44 |
| 147 | 30.42 | O 96% | 0.12 | 0.49 | 0.19 | 0.27 |
| 148 | 30.51 | O 95% | 0.16 | 0.48 | 0.21 | 0.28 |
| 149 | 31.39 | O 95% | 0.28 | 0.76 | 0.22 | 0.42 |
| 150 | 31.57 | O 93% | 0.26 | 0.76 | 0.23 | 0.42 |

Over the whole mesh, with the branches numbered by frequency at each wave vector:

| Branch | Range (THz) | Mean γ | Its standard deviation | Heat capacity at 300 K (k) | Mostly |
| --- | --- | --- | --- | --- | --- |
| 1 | 0.34 to 1.95 | 1.29 | 0.58 | 0.995 | W 39% |
| 2 | 0.40 to 1.98 | 0.95 | 0.46 | 0.995 | W 40% |
| 3 | 0.55 to 2.12 | 1.13 | 0.52 | 0.994 | W 41% |
| 4 | 1.00 to 2.19 | 1.13 | 0.48 | 0.993 | W 42% |
| 5 | 1.20 to 2.33 | 0.86 | 0.64 | 0.991 | W 39% |
| 6 | 1.75 to 2.44 | 1.15 | 0.52 | 0.990 | W 42% |
| 7 | 1.98 to 2.54 | 0.86 | 0.43 | 0.989 | W 40% |
| 8 | 2.09 to 2.58 | 0.95 | 0.45 | 0.988 | W 45% |
| 9 | 2.18 to 2.67 | 1.02 | 0.38 | 0.987 | W 46% |
| 10 | 2.29 to 2.77 | 0.85 | 0.39 | 0.986 | W 43% |
| 11 | 2.36 to 2.83 | 0.78 | 0.38 | 0.985 | W 43% |
| 12 | 2.40 to 2.94 | 0.83 | 0.42 | 0.984 | W 41% |
| 13 | 2.53 to 3.06 | 1.06 | 0.34 | 0.983 | W 38% |
| 14 | 2.58 to 3.19 | 1.05 | 0.36 | 0.982 | W 35% |
| 15 | 2.67 to 3.28 | 1.30 | 0.35 | 0.980 | W 39% |
| 16 | 2.83 to 3.42 | 1.22 | 0.39 | 0.979 | W 35% |
| 17 | 2.92 to 3.47 | 1.17 | 0.32 | 0.978 | W 36% |
| 18 | 3.02 to 3.51 | 1.21 | 0.26 | 0.977 | W 38% |
| 19 | 3.28 to 3.62 | 1.08 | 0.35 | 0.975 | O 35% |
| 20 | 3.35 to 3.70 | 1.14 | 0.48 | 0.974 | O 34% |
| 21 | 3.50 to 3.76 | 1.23 | 0.48 | 0.972 | W 34% |
| 22 | 3.54 to 3.83 | 1.49 | 0.32 | 0.971 | O 32% |
| 23 | 3.72 to 3.96 | 1.17 | 0.33 | 0.969 | O 36% |
| 24 | 3.83 to 4.02 | 1.14 | 0.26 | 0.968 | O 40% |
| 25 | 3.93 to 4.14 | 1.04 | 0.29 | 0.966 | O 42% |
| 26 | 4.00 to 4.19 | 0.96 | 0.34 | 0.965 | O 44% |
| 27 | 4.15 to 4.37 | 0.84 | 0.32 | 0.963 | O 46% |
| 28 | 4.22 to 4.43 | 0.85 | 0.24 | 0.961 | O 47% |
| 29 | 4.33 to 4.54 | 0.90 | 0.24 | 0.959 | O 49% |
| 30 | 4.38 to 4.62 | 0.94 | 0.19 | 0.958 | O 45% |
| 31 | 4.47 to 4.73 | 1.11 | 0.25 | 0.956 | O 45% |
| 32 | 4.57 to 4.82 | 1.08 | 0.31 | 0.955 | O 47% |
| 33 | 4.69 to 4.92 | 0.75 | 0.17 | 0.953 | O 53% |
| 34 | 4.73 to 4.98 | 0.68 | 0.23 | 0.951 | O 52% |
| 35 | 4.86 to 5.21 | 0.59 | 0.15 | 0.948 | O 56% |
| 36 | 4.97 to 5.24 | 0.63 | 0.17 | 0.946 | O 58% |
| 37 | 5.05 to 5.41 | 0.44 | 0.20 | 0.943 | O 63% |
| 38 | 5.11 to 5.51 | 0.41 | 0.22 | 0.941 | O 64% |
| 39 | 5.34 to 5.74 | 0.45 | 0.17 | 0.938 | O 69% |
| 40 | 5.44 to 5.80 | 0.33 | 0.24 | 0.935 | O 71% |
| 41 | 5.70 to 5.90 | 0.51 | 0.22 | 0.931 | O 69% |
| 42 | 5.80 to 5.99 | 0.56 | 0.27 | 0.929 | O 67% |
| 43 | 5.98 to 6.30 | 0.46 | 0.19 | 0.924 | O 74% |
| 44 | 6.09 to 6.33 | 0.47 | 0.13 | 0.921 | O 73% |
| 45 | 6.31 to 6.51 | 0.43 | 0.13 | 0.917 | O 72% |
| 46 | 6.34 to 6.67 | 0.40 | 0.13 | 0.914 | O 72% |
| 47 | 6.59 to 6.82 | 0.41 | 0.08 | 0.910 | O 71% |
| 48 | 6.69 to 6.91 | 0.42 | 0.11 | 0.907 | O 71% |
| 49 | 6.79 to 7.06 | 0.49 | 0.13 | 0.903 | O 72% |
| 50 | 6.89 to 7.11 | 0.51 | 0.13 | 0.901 | O 67% |
| 51 | 7.01 to 7.34 | 0.37 | 0.14 | 0.896 | O 80% |
| 52 | 7.10 to 7.41 | 0.30 | 0.16 | 0.894 | O 82% |
| 53 | 7.20 to 7.54 | 0.16 | 0.11 | 0.890 | O 81% |
| 54 | 7.27 to 7.60 | 0.23 | 0.12 | 0.888 | O 81% |
| 55 | 7.47 to 7.76 | 0.37 | 0.14 | 0.884 | O 83% |
| 56 | 7.56 to 7.81 | 0.35 | 0.09 | 0.882 | O 84% |
| 57 | 7.72 to 7.97 | 0.27 | 0.10 | 0.879 | O 86% |
| 58 | 7.81 to 8.03 | 0.34 | 0.08 | 0.876 | O 87% |
| 59 | 7.90 to 8.10 | 0.34 | 0.12 | 0.873 | O 87% |
| 60 | 7.97 to 8.20 | 0.37 | 0.10 | 0.871 | O 87% |
| 61 | 8.11 to 8.51 | 0.20 | 0.11 | 0.864 | O 81% |
| 62 | 8.20 to 8.58 | 0.21 | 0.13 | 0.862 | O 82% |
| 63 | 8.31 to 8.69 | 0.25 | 0.12 | 0.858 | O 79% |
| 64 | 8.37 to 8.81 | 0.25 | 0.10 | 0.855 | O 81% |
| 65 | 8.48 to 8.98 | 0.32 | 0.10 | 0.851 | O 79% |
| 66 | 8.52 to 9.07 | 0.39 | 0.10 | 0.848 | O 78% |
| 67 | 8.64 to 9.25 | 0.47 | 0.12 | 0.845 | O 82% |
| 68 | 8.72 to 9.38 | 0.46 | 0.12 | 0.842 | O 82% |
| 69 | 8.99 to 9.52 | 0.40 | 0.09 | 0.835 | O 82% |
| 70 | 9.10 to 9.59 | 0.41 | 0.10 | 0.832 | O 81% |
| 71 | 9.44 to 9.71 | 0.56 | 0.13 | 0.825 | O 81% |
| 72 | 9.59 to 9.84 | 0.58 | 0.16 | 0.821 | O 80% |
| 73 | 9.78 to 10.00 | 0.53 | 0.12 | 0.816 | O 85% |
| 74 | 9.89 to 10.13 | 0.51 | 0.15 | 0.813 | O 87% |
| 75 | 10.00 to 10.23 | 0.31 | 0.16 | 0.808 | O 80% |
| 76 | 10.08 to 10.33 | 0.34 | 0.12 | 0.805 | O 80% |
| 77 | 10.27 to 10.45 | 0.29 | 0.09 | 0.800 | O 82% |
| 78 | 10.36 to 10.49 | 0.26 | 0.09 | 0.797 | O 80% |
| 79 | 10.45 to 10.76 | 0.20 | 0.08 | 0.791 | O 81% |
| 80 | 10.52 to 10.83 | 0.22 | 0.07 | 0.788 | O 78% |
| 81 | 10.70 to 10.89 | 0.24 | 0.10 | 0.785 | O 81% |
| 82 | 10.76 to 10.96 | 0.23 | 0.08 | 0.782 | O 81% |
| 83 | 10.85 to 11.07 | 0.29 | 0.09 | 0.779 | O 83% |
| 84 | 10.92 to 11.14 | 0.24 | 0.10 | 0.776 | O 82% |
| 85 | 11.01 to 11.24 | 0.28 | 0.11 | 0.773 | O 81% |
| 86 | 11.06 to 11.32 | 0.23 | 0.10 | 0.770 | O 81% |
| 87 | 11.21 to 11.61 | 0.33 | 0.07 | 0.764 | O 82% |
| 88 | 11.26 to 11.63 | 0.31 | 0.07 | 0.762 | O 83% |
| 89 | 11.39 to 11.77 | 0.34 | 0.07 | 0.758 | O 83% |
| 90 | 11.53 to 11.82 | 0.28 | 0.04 | 0.755 | O 85% |
| 91 | 11.65 to 12.00 | 0.29 | 0.09 | 0.750 | O 83% |
| 92 | 11.70 to 12.04 | 0.24 | 0.07 | 0.747 | O 83% |
| 93 | 11.81 to 12.13 | 0.23 | 0.05 | 0.743 | O 82% |
| 94 | 11.91 to 12.19 | 0.28 | 0.06 | 0.740 | O 81% |
| 95 | 12.15 to 12.41 | 0.52 | 0.12 | 0.732 | O 79% |
| 96 | 12.17 to 12.43 | 0.44 | 0.12 | 0.731 | O 80% |
| 97 | 12.44 to 12.71 | 0.80 | 0.15 | 0.723 | O 79% |
| 98 | 12.58 to 12.82 | 0.84 | 0.10 | 0.717 | O 76% |
| 99 | 12.93 to 13.20 | 0.73 | 0.07 | 0.704 | O 84% |
| 100 | 13.05 to 13.21 | 0.75 | 0.08 | 0.701 | O 84% |
| 101 | 13.33 to 13.50 | 0.89 | 0.03 | 0.692 | O 82% |
| 102 | 13.41 to 13.55 | 0.88 | 0.05 | 0.688 | O 82% |
| 103 | 13.95 to 14.16 | 0.96 | 0.06 | 0.667 | O 88% |
| 104 | 13.99 to 14.20 | 0.93 | 0.07 | 0.666 | O 89% |
| 105 | 14.93 to 15.10 | 1.10 | 0.05 | 0.630 | O 86% |
| 106 | 15.00 to 15.11 | 1.08 | 0.05 | 0.629 | O 87% |
| 107 | 15.15 to 15.38 | 0.84 | 0.06 | 0.623 | O 88% |
| 108 | 15.22 to 15.44 | 0.71 | 0.08 | 0.619 | O 85% |
| 109 | 15.46 to 15.75 | 0.93 | 0.05 | 0.608 | O 90% |
| 110 | 15.50 to 15.86 | 0.83 | 0.05 | 0.605 | O 87% |
| 111 | 16.49 to 16.96 | 0.81 | 0.02 | 0.569 | O 83% |
| 112 | 16.54 to 16.99 | 0.74 | 0.03 | 0.565 | O 84% |
| 113 | 17.09 to 17.59 | 0.80 | 0.02 | 0.549 | O 83% |
| 114 | 17.12 to 17.74 | 0.77 | 0.02 | 0.546 | O 83% |
| 115 | 22.76 to 22.82 | 0.20 | 0.01 | 0.366 | O 85% |
| 116 | 22.79 to 22.85 | 0.19 | 0.01 | 0.365 | O 85% |
| 117 | 23.29 to 23.98 | 0.66 | 0.02 | 0.341 | O 89% |
| 118 | 23.33 to 24.03 | 0.63 | 0.03 | 0.339 | O 88% |
| 119 | 23.78 to 24.51 | 0.43 | 0.08 | 0.326 | O 89% |
| 120 | 23.80 to 24.54 | 0.44 | 0.08 | 0.324 | O 89% |
| 121 | 24.58 to 24.79 | 0.34 | 0.02 | 0.312 | O 89% |
| 122 | 24.62 to 24.83 | 0.34 | 0.02 | 0.310 | O 89% |
| 123 | 24.82 to 25.18 | 0.45 | 0.02 | 0.304 | O 89% |
| 124 | 24.92 to 25.22 | 0.44 | 0.02 | 0.302 | O 89% |
| 125 | 25.01 to 25.44 | 0.48 | 0.01 | 0.298 | O 89% |
| 126 | 25.13 to 25.53 | 0.46 | 0.02 | 0.295 | O 89% |
| 127 | 25.34 to 26.09 | 0.44 | 0.01 | 0.285 | O 88% |
| 128 | 25.44 to 26.23 | 0.43 | 0.02 | 0.280 | O 88% |
| 129 | 25.87 to 26.34 | 0.41 | 0.04 | 0.275 | O 89% |
| 130 | 25.99 to 26.59 | 0.42 | 0.04 | 0.272 | O 89% |
| 131 | 26.56 to 26.91 | 0.36 | 0.02 | 0.260 | O 89% |
| 132 | 26.68 to 27.07 | 0.36 | 0.03 | 0.256 | O 89% |
| 133 | 27.02 to 27.27 | 0.39 | 0.04 | 0.252 | O 88% |
| 134 | 27.13 to 27.38 | 0.38 | 0.03 | 0.249 | O 88% |
| 135 | 27.29 to 27.52 | 0.35 | 0.02 | 0.245 | O 88% |
| 136 | 27.39 to 27.57 | 0.33 | 0.02 | 0.243 | O 88% |
| 137 | 27.64 to 28.28 | 0.37 | 0.02 | 0.230 | O 93% |
| 138 | 28.13 to 28.41 | 0.40 | 0.02 | 0.226 | O 94% |
| 139 | 28.38 to 28.67 | 0.36 | 0.03 | 0.221 | O 94% |
| 140 | 28.58 to 28.82 | 0.37 | 0.04 | 0.218 | O 95% |
| 141 | 28.67 to 29.07 | 0.38 | 0.03 | 0.214 | O 95% |
| 142 | 28.89 to 29.17 | 0.35 | 0.03 | 0.212 | O 96% |
| 143 | 29.36 to 29.85 | 0.44 | 0.02 | 0.201 | O 92% |
| 144 | 29.56 to 30.01 | 0.41 | 0.03 | 0.196 | O 92% |
| 145 | 29.75 to 30.12 | 0.42 | 0.03 | 0.193 | O 91% |
| 146 | 30.03 to 30.28 | 0.38 | 0.03 | 0.191 | O 92% |
| 147 | 30.43 to 30.74 | 0.25 | 0.02 | 0.182 | O 94% |
| 148 | 30.50 to 30.83 | 0.26 | 0.02 | 0.180 | O 93% |
| 149 | 31.38 to 31.62 | 0.45 | 0.02 | 0.167 | O 93% |
| 150 | 31.41 to 31.87 | 0.46 | 0.02 | 0.165 | O 93% |

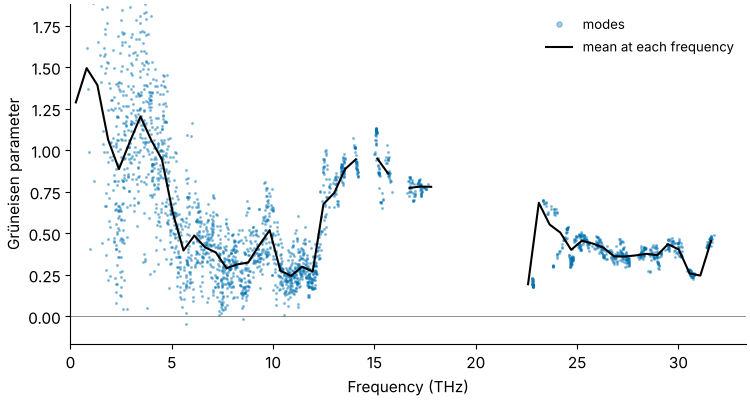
The volume Grüneisen parameters of 2,500 modes of S1 picked at random from the mesh, of which 11 lie outside the plot. A positive one softens as the crystal swells. Modes with a negative one hold 0.3% of the heat capacity at 300 K.

### Expansion to first order

Warming at a fixed cell builds up a thermal pressure, positive in compression, whose slope with temperature is Σ c·γᵢ/V over the modes, where c is a mode's heat capacity. Letting the cell yield turns that into α = S·Σ c·γ/V. At 300 K, Cv = 2.1263 k per atom and V = 13.145 Å³ per atom, so Cv/V = 2.2333 MPa/K.

| Direction | γ, weighted by heat capacity | Thermal pressure's slope (MPa/K) | α (10⁻⁶/K) |
| --- | --- | --- | --- |
| xx | 0.837 | 1.869 | 12.58 |
| yy | 0.563 | 1.257 | 3.33 |
| zz | 0.495 | 1.105 | 3.61 |
| yz | 0.000 | 0.000 | 0.00 |
| xz | −0.084 | −0.187 | −12.55 |
| xy | 0.000 | 0.000 | 0.00 |

The first three add up to a volume coefficient of 19.5×10⁻⁶/K, and the shears are engineering strains. The tensor's principal values are 0.4, 3.3, 15.8×10⁻⁶/K. Zero-point motion alone swells the static cell by 0.56% in volume. The heat capacity at constant pressure adds T·V·α·C·α, which is 0.0097 k per atom at 300 K.

| T (K) | γ = αBV/Cv | α along a (10⁻⁶/K) | along b | along c | α volume | Volume over the static one (%) | Cp (J/(K mol of atoms)) |
| --- | --- | --- | --- | --- | --- | --- | --- |
| 30 | 1.318 | 2.07 | −0.03 | 0.72 | 2.58 | 0.557 | 1.197 |
| 40 | 1.245 | 3.50 | 0.00 | 1.16 | 4.36 | 0.561 | 2.141 |
| 50 | 1.174 | 4.79 | 0.06 | 1.54 | 6.01 | 0.566 | 3.129 |
| 75 | 1.014 | 7.19 | 0.35 | 2.23 | 9.22 | 0.585 | 5.560 |
| 100 | 0.902 | 8.72 | 0.73 | 2.70 | 11.50 | 0.611 | 7.805 |
| 125 | 0.830 | 9.76 | 1.14 | 3.05 | 13.25 | 0.642 | 9.773 |
| 150 | 0.784 | 10.51 | 1.54 | 3.34 | 14.65 | 0.677 | 11.453 |
| 200 | 0.729 | 11.52 | 2.26 | 3.78 | 16.80 | 0.756 | 14.123 |
| 250 | 0.697 | 12.16 | 2.86 | 4.13 | 18.35 | 0.844 | 16.160 |
| 300 | 0.675 | 12.58 | 3.33 | 4.40 | 19.52 | 0.939 | 17.760 |
| 350 | 0.659 | 12.88 | 3.70 | 4.63 | 20.41 | 1.039 | 19.029 |
| 400 | 0.648 | 13.10 | 3.99 | 4.81 | 21.10 | 1.143 | 20.040 |
| 450 | 0.639 | 13.26 | 4.22 | 4.95 | 21.65 | 1.250 | 20.849 |
| 500 | 0.632 | 13.38 | 4.41 | 5.07 | 22.07 | 1.359 | 21.502 |
| 600 | 0.623 | 13.56 | 4.68 | 5.25 | 22.69 | 1.583 | 22.469 |
| 700 | 0.617 | 13.67 | 4.85 | 5.37 | 23.11 | 1.812 | 23.135 |
| 800 | 0.613 | 13.75 | 4.98 | 5.45 | 23.39 | 2.045 | 23.612 |
| 900 | 0.610 | 13.80 | 5.07 | 5.51 | 23.60 | 2.280 | 23.967 |
| 1000 | 0.608 | 13.84 | 5.13 | 5.55 | 23.75 | 2.517 | 24.241 |

Under 30 K the mesh is too coarse for the few modes that count.

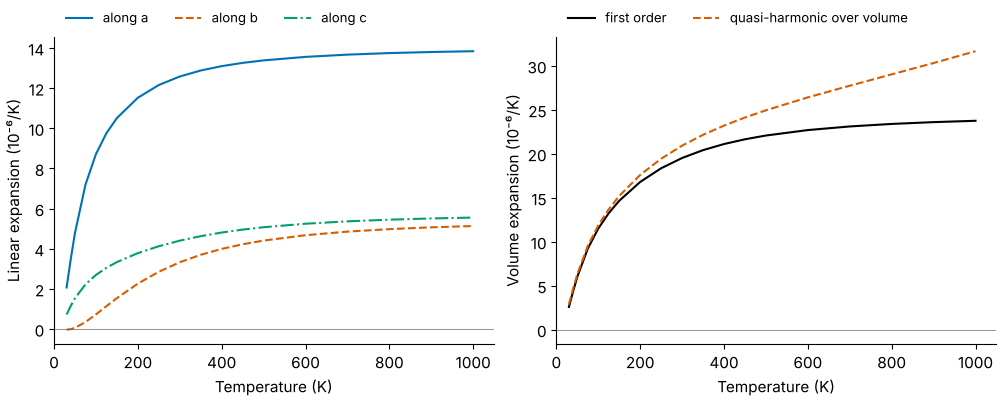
The coefficients of thermal expansion of S1, along the conventional cell's axes to first order (left) and of its volume (right). The quasi-harmonic curve ends where its least free energy leaves the volumes in the fit, or at 1,000 K.

### The quasi-harmonic approximation over volume

At each of these volumes the cell's shape and the atoms were relaxed in the static potential, and the phonons were calculated again. Energies are in meV per atom, the static one being measured from the static minimum.

| Change (%) | Volume (Å³/atom) | Static energy | Static pressure (GPa) | Lowest mode (THz) | Mean (THz) | Phonons' free energy at 0 K | 300 K | 600 K | 900 K | In the fit |
| --- | --- | --- | --- | --- | --- | --- | --- | --- | --- | --- |
| −3.5 | 12.685 | 4.16 | 2.981 | 0.36 | 12.862 | 79.79 | 52.66 | −29.05 | −146.07 | yes |
| −2.0 | 12.882 | 1.32 | 1.641 | 0.35 | 12.775 | 79.25 | 51.88 | −30.31 | −147.87 | yes |
| −1.0 | 13.014 | 0.32 | 0.795 | 0.35 | 12.717 | 78.89 | 51.29 | −31.28 | −149.26 | yes |
| 0.0 | 13.145 | 0.00 | 0.000 | 0.34 | 12.660 | 78.54 | 50.72 | −32.25 | −150.65 | yes |
| 1.0 | 13.277 | 0.31 | −0.749 | 0.33 | 12.600 | 78.17 | 50.04 | −33.41 | −152.33 | yes |
| 2.0 | 13.408 | 1.21 | −1.435 | 0.32 | 12.548 | 77.84 | 49.48 | −34.36 | −153.70 | yes |
| 3.5 | 13.605 | 3.56 | −2.367 | 0.30 | 12.473 | 77.38 | 48.62 | −35.84 | −155.83 | yes |
| 5.0 | 13.802 | 6.97 | −3.147 | 0.27 | 12.403 | 76.94 | 47.75 | −37.37 | −158.07 | yes |
| 7.0 | 14.065 | 12.82 | −3.924 | 0.23 | 12.322 | 76.44 | 46.63 | −39.37 | −160.99 | yes |
| 9.5 | 14.394 | 21.51 | −4.478 | 0.17 | 12.243 | 75.95 | 45.31 | −41.82 | −164.60 | yes |

The static energy is fitted by a third-order Birch–Murnaghan curve, which gives the calculated pressures within 0.19 GPa, and the phonons' free energy by a parabola, which misses it at 300 K by at most 0.075 meV per atom. Their sum F is least at the equilibrium volume. There B = V·∂²F/∂V², α = (∂s/∂V)/B with s the entropy, and Cp = Cv + T·V·B·α².

| T (K) | Volume (Å³/atom) | B (GPa) | α volume (10⁻⁶/K) | The same to first order | Cp (J/(K mol of atoms)) |
| --- | --- | --- | --- | --- | --- |
| 0 | 13.2079 | 76.3 | 0.0 | 0.0 | 0.000 |
| 50 | 13.2092 | 76.0 | 6.3 | 6.0 | 3.161 |
| 75 | 13.2122 | 75.7 | 9.5 | 9.2 | 5.589 |
| 100 | 13.2156 | 75.4 | 11.9 | 11.5 | 7.832 |
| 125 | 13.2199 | 75.0 | 13.7 | 13.2 | 9.799 |
| 150 | 13.2246 | 74.6 | 15.2 | 14.7 | 11.478 |
| 200 | 13.2357 | 73.8 | 17.6 | 16.8 | 14.149 |
| 250 | 13.2477 | 73.0 | 19.4 | 18.4 | 16.187 |
| 300 | 13.2613 | 72.1 | 20.9 | 19.5 | 17.789 |
| 350 | 13.2754 | 71.2 | 22.2 | 20.4 | 19.060 |
| 400 | 13.2904 | 70.3 | 23.2 | 21.1 | 20.073 |
| 450 | 13.3062 | 69.4 | 24.1 | 21.6 | 20.884 |
| 500 | 13.3224 | 68.5 | 24.9 | 22.1 | 21.539 |
| 600 | 13.3570 | 66.6 | 26.4 | 22.7 | 22.514 |
| 700 | 13.3929 | 64.6 | 27.7 | 23.1 | 23.192 |
| 800 | 13.4314 | 62.6 | 29.0 | 23.4 | 23.686 |
| 900 | 13.4711 | 60.6 | 30.3 | 23.6 | 24.063 |
| 1000 | 13.5130 | 58.6 | 31.7 | 23.7 | 24.365 |

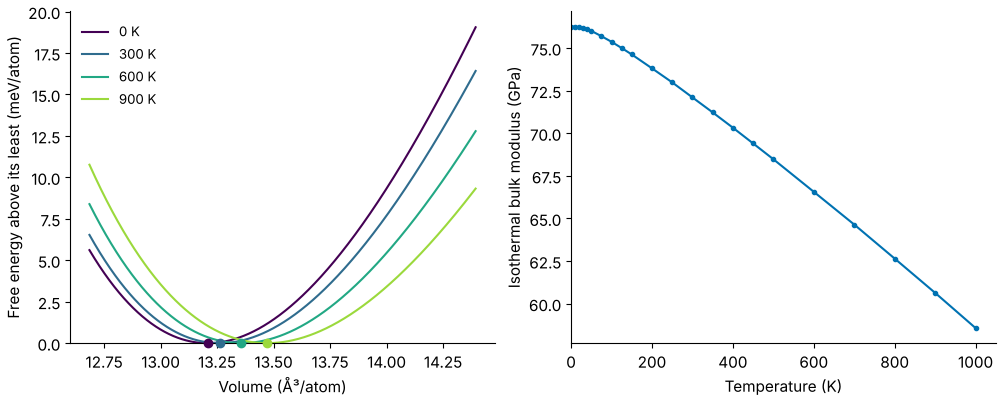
The fitted quasi-harmonic free energy of S1 against volume, each curve measured from its own lowest value, with a dot on each minimum that lies inside the range (left). The bulk modulus is the curvature at the minimum (right).

### Error bars

The first-order calculation was repeated with a supercell of 1300 atoms, a mesh of 8×6×2 and strains of ±1.0%. Its lowest mode is 0.44 THz. At 300 K the two runs give the following.

| Run | α along a (10⁻⁶/K) | along b | along c | α volume | γ = αBV/Cv | Static B (GPa) | Cp (J/(K mol of atoms)) | Entropy (J/(K mol of atoms)) |
| --- | --- | --- | --- | --- | --- | --- | --- | --- |
| Main | 12.58 | 3.33 | 4.40 | 19.52 | 0.67 | 77.20 | 17.76 | 19.14 |
| Repeated | 12.80 | 3.40 | 4.87 | 20.21 | 0.70 | 77.10 | 17.77 | 19.15 |

The fit over volume was repeated without an outer volume.

| Fit | B (GPa) | α volume (10⁻⁶/K) |
| --- | --- | --- |
| All volumes | 72.10 | 20.92 |
| Without the smallest | 74.70 | 20.75 |
| Without the largest | 71.30 | 21.18 |

The potential was tested against r²SCAN+rVV10 (with 1 of the cell's spins up and 1 down, and U = 7.50 eV on Eu, from the calculation of U) in a cell of 50 atoms of S1, at rest and with every atom moved at random by about 0.06 Å along each axis, one way and then the opposite way. The part of the forces that changes sign is harmonic, and the part that keeps its sign is anharmonic.

| Part | DFT's rms force (eV/Å) | The potential's over DFT's, by least squares | Rms miss |
| --- | --- | --- | --- |
| Harmonic | 2.1944 | 1.00 | 4% |
| Anharmonic | 0.6463 | 1.01 | 7% |

Scaling each set of constants to match DFT gives a further row. The expansion goes as the cubic constants over the square of the harmonic ones, γ as their plain ratio, B as the harmonic ones, and the entropy as −1.5R times their logarithm.

| Value | Source | Arithmetic | Change |
| --- | --- | --- | --- |
| Volume expansion, first order (10⁻⁶/K) | supercell, mesh and strain | 20.21 − 19.52 | 0.69 |
| Volume expansion, first order (10⁻⁶/K) | the two theories | 20.92 − 19.52 | 1.40 |
| Volume expansion, first order (10⁻⁶/K) | the overall force ratio to DFT | 19.52 × (1.00²/1.01 − 1) | −0.19 |
| Volume expansion, quasi-harmonic over volume (10⁻⁶/K) | the two theories | 19.52 − 20.92 | −1.40 |
| Volume expansion, quasi-harmonic over volume (10⁻⁶/K) | the fit's range | 21.18 − 20.92 | 0.26 |
| Volume expansion, quasi-harmonic over volume (10⁻⁶/K) | the overall force ratio to DFT | 20.92 × (1.00²/1.01 − 1) | −0.21 |
| Grüneisen parameter, αBV/Cv | supercell, mesh and strain | 0.70 − 0.67 | 0.03 |
| Grüneisen parameter, αBV/Cv | the two theories | 1.40 × 0.0346, which is BV/Cv in 10⁶ K | 0.05 |
| Grüneisen parameter, αBV/Cv | the overall force ratio to DFT | 0.67 × (1.00/1.01 − 1) | −0.01 |
| Cp (J/(K mol of atoms)) | supercell, mesh and strain | 17.77 − 17.76 | 0.01 |
| Cp (J/(K mol of atoms)) | the expansion's bar | 2 × 1.57/19.52 × 0.08, which is Cp − Cv | 0.01 |
| Vibrational entropy (J/(K mol of atoms)) | supercell, mesh and strain | 19.15 − 19.14 | 0.01 |
| Vibrational entropy (J/(K mol of atoms)) | the overall force ratio to DFT | 1.5R × ln 1.00 | 0.00 |
| Static bulk modulus (GPa) | supercell, mesh and strain | 77.10 − 77.20 | −0.10 |
| Static bulk modulus (GPa) | the overall force ratio to DFT | 77.20 × (1/1.00 − 1) | 0.00 |
| Bulk modulus, quasi-harmonic over volume (GPa) | the fit's range | 74.70 − 72.10 | 2.60 |
| Bulk modulus, quasi-harmonic over volume (GPa) | the overall force ratio to DFT | 72.10 × (1/1.00 − 1) | 0.00 |

A value's bar is the root of the sum of the squares of its changes, and at least one in the last place that is printed.

## The polymorph's values

| At 300 K | Value | Error bar | The bar covers |
| --- | --- | --- | --- |
| Volume expansion, first order (10⁻⁶/K) | 19.5 | ±1.6 | supercell, mesh and strain; the two theories; the overall force ratio to DFT |
| Volume expansion, quasi-harmonic over volume (10⁻⁶/K) | 20.9 | ±1.4 | the two theories; the fit's range; the overall force ratio to DFT |
| Grüneisen parameter, αBV/Cv | 0.67 | ±0.06 | supercell, mesh and strain; the two theories; the overall force ratio to DFT |
| Cp (J/(K mol of atoms)) | 17.76 | ±0.01 | supercell, mesh and strain; the expansion's bar |
| Vibrational entropy (J/(K mol of atoms)) | 19.14 | ±0.01 | supercell, mesh and strain; the overall force ratio to DFT |
| Static bulk modulus (GPa) | 77.2 | ±0.1 | supercell, mesh and strain; the overall force ratio to DFT |
| Bulk modulus, quasi-harmonic over volume (GPa) | 72.1 | ±2.6 | the fit's range; the overall force ratio to DFT |
| Cp (J/(g K)) | 0.365 | ±0.001 | supercell, mesh and strain; the expansion's bar |
| Debye temperature of the hot limit, from the mean square frequency (K) | 961 | not calculated | nothing |

The linear expansion of S1 at 300 K, to first order and in 10⁻⁶/K, is:

| Run | Along a | Along b | Along c | Least principal value | Middle | Greatest |
| --- | --- | --- | --- | --- | --- | --- |
| Main | 12.6 | 3.3 | 4.4 | 0.4 | 3.3 | 15.8 |
| Repeated with other settings | 12.8 | 3.4 | 4.9 | 0.3 | 3.4 | 16.5 |

No bar covers anharmonicity beyond the quasi-harmonic level or the functional's error. The test against DFT enters only as overall ratios of the forces in a fixed cell, and strains nothing, so the potential's error can be far over these bars, most of all in the bulk modulus. The potential has no spins, so magnetic order, its heat capacity and its coupling to the lattice are left out. No separate long-range electric term is added to the phonons, so the splitting of longitudinal from transverse optical modes is missing at Γ and rough near it. Values above room temperature assume that the phase survives.
